# Growing a film: the amorphous limit and substrates: Y2Ta2Po, polymorph S1

Y2Ta2Po is treated as an alloy, with no charges.

Five copies of S1, of 100 atoms each, were melted in the learned potential at 4000 K, which is superheated and no melting point, and held there for 4 ps. Each liquid was relaxed as it stood, and also cooled from 3000 to 800 K at 137.5 K/ps and then relaxed.

To melt it, the crystal was expanded and heated in steps. The slowest element's mean square displacement in each step, as the median of the five, and then in each held liquid over its second half:
```
1200 K  0.18 Å²
1600 K  0.34 Å²
2000 K  0.39 Å²
2500 K  0.60 Å²
3200 K  2.13 Å²
4000 K  5.01 Å²
in the liquids: 7.1 9.2 10.5 4.9 8.7 Å²
```

Energies in meV/atom at 0 K. Strongest Bragg peak (S1 has 1.00; above 0.5 not counted as a glass).
```
melt  quench   E - E(S1)  V/V(S1)  Bragg peak
   1  at once     +261.8     1.00        0.30
   2  at once     +274.7     1.00        0.22
   3  at once     +255.4     1.01        0.19
   4  at once     +262.9     1.01        0.27
   5  at once     +256.4     1.01        0.22
   1  cooled      +216.2     1.03        0.18
   2  cooled      +220.0     1.02        0.23
   3  cooled      +193.8     1.04        0.24
   4  cooled      +174.5     1.02        0.30
   5  cooled      +175.4     1.01        0.26
at once: 5 glasses, lowest +255.4, mean +262.2, standard deviation 7.7
cooled: 5 glasses, lowest +174.5, mean +196.0, standard deviation 21.7
```

The samples are small and were cooled in picoseconds, so a real amorphous film would lie lower, and the limit is an upper bound. The standard deviation is between melts, and leaves out the error of the potential. Only lattices were compared, with nothing calculated of the interface or of reactions at it. Matches in large cells often arise by chance.

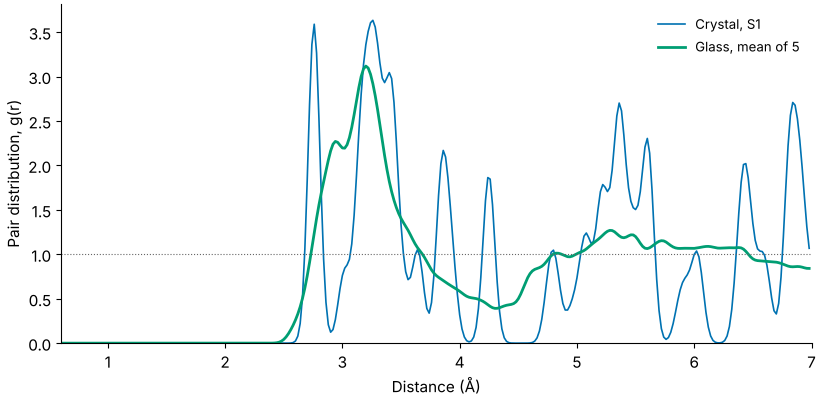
The pair distribution of all atoms in S1 and in the cooled glasses, broadened by 0.05 Å.

Each close polymorph's matches follow. Planes are indexed in the conventional cell on the first line, and a positive strain stretches the film.

```
S1: Cmcm, a b c 4.191 20.914 6.019, angles 90.0 90.0 90.0, from DFT
substrate  face        film plane  cells, film:substrate  area (Å²)  film's strains (%)
MgO        (1 1 0)     (0 1 0)                       1:2       24.8  -0.11 -1.62
InP        (1 1 0)     (0 1 0)                       1:1       24.5  -0.69 -2.19
SiC        (0 0 0 1)   (1 1 0)                       1:8       65.5  +2.15 -0.16
BaF2       (0 0 1)     (1 3 0)                       1:4       76.0  +2.45 +1.07
AlN        (0 0 0 1)   (0 2 1)                      2:12      100.0  +1.40 -2.53
CaF2       (0 0 1)     (0 2 1)                       2:7      102.5  +2.97 -1.54
substrates that match: 6 of 29
```

Those substrates' conventional cells, in Å, as relaxed in r²SCAN+rVV10:
```
MgO      Fm-3m     4.187 4.187 4.187
InP      F-43m     5.887 5.887 5.887
SiC      P6_3mc    3.074 3.074 10.063
BaF2     Fm-3m     6.166 6.166 6.166
AlN      P6_3mc    3.101 3.101 4.969
CaF2     Fm-3m     5.413 5.413 5.413
```
